# Photoelasticity: Sr4Cu8Si5Se3O24, polymorph S12

The nominal charges in Sr4Cu8Si5Se3O24 are Sr +2, Cu +1, Si +4, Se +4 and O -2.

The modes are from r²SCAN+rVV10, and the response to a field from r²SCAN, in our DFT code.

A strain changes the refractive indices. The photoelastic tensor p is the slope of the inverse of ε∞ against the strain.

The relaxed cell was strained in each of the six ways, in both senses, with the atoms held at their fractional places. The stress in GPa, positive in tension, and the forces in eV/Å are from r²SCAN+rVV10 on a mesh of 5×5×3 k-points. ε∞ is from r²SCAN on a mesh of 4×4×3. That was only the starting mesh: at a gap of 1.94 eV our DFT code was left to choose the final one, which needn't settle ε∞ itself, and a finer start needn't end on a finer mesh. Shears are engineering strains, and tensors are listed as xx, yy, zz, yz, xz and xy. Our DFT code returned:

```
strain xx +1%
stress 2.1454 0.8158 0.8912 0.0140 0.0375 0.1251
ε∞ 3.743734 3.942712 3.675035 -0.063849 -0.012145 0.039462
O1 0.40420 -0.19579 0.02737
O2 0.03809 -0.00364 -0.03829
O3 0.20479 0.07365 -0.21453
O4 -0.24697 -0.11467 -0.16558
O5 -0.02244 -0.00425 -0.00865
O6 0.31407 -0.09079 0.00371
O7 -0.24619 -0.12996 0.03098
O8 -0.04671 0.01494 -0.04076
O9 -0.09654 0.01110 -0.11781
O10 -0.11291 -0.08605 0.07233
O11 -0.02873 0.00520 -0.00504
O12 -0.10775 -0.01501 0.12413
O13 -0.18426 -0.05766 -0.11839
O14 0.10852 0.05615 -0.06268
O15 -0.09742 0.05657 -0.04311
O16 -0.17062 -0.08609 0.06727
O17 0.08263 -0.08029 0.02952
O18 0.27383 0.04802 0.15204
O19 -0.05251 -0.04610 0.12501
O20 0.18384 -0.08003 -0.05869
O21 0.10673 0.02708 -0.07676
O22 0.02833 0.00114 0.01930
O23 -0.05384 0.04781 -0.08199
O24 0.09969 0.05063 0.08271
Si1 -0.18261 0.14836 0.03686
Si2 0.00713 -0.01597 0.20615
Si3 -0.13978 0.30066 -0.01458
Si4 0.00973 0.01436 0.01565
Si5 -0.06451 -0.03106 -0.18617
Cu1 0.02375 -0.00199 0.02962
Cu2 -0.01302 0.02932 0.00081
Cu3 -0.00216 0.00175 -0.00908
Cu4 0.00779 0.00667 0.00757
Cu5 -0.00592 0.01481 -0.00090
Cu6 -0.01130 -0.01681 -0.00466
Cu7 0.02603 0.03132 0.02134
Cu8 -0.03055 -0.00494 -0.00139
Se1 0.37085 0.07894 -0.02579
Se2 -0.05808 0.07710 0.20286
Se3 -0.25476 -0.03141 -0.00331
Sr1 -0.01327 -0.01033 -0.01044
Sr2 -0.09350 0.02605 0.04514
Sr3 0.00026 -0.02287 0.02835
Sr4 0.04610 0.00409 -0.04011

strain xx -1%
stress -2.2751 -0.8602 -0.9458 -0.0052 -0.0319 -0.1399
ε∞ 3.747437 3.955974 3.687461 -0.064424 -0.014386 0.044056
O1 -0.43135 0.21291 -0.02928
O2 -0.03928 0.00184 0.03547
O3 -0.21842 -0.08032 0.22878
O4 0.25489 0.12325 0.17380
O5 0.02438 0.00052 0.00881
O6 -0.34749 0.10630 -0.00065
O7 0.26741 0.14628 -0.03295
O8 0.04160 -0.01549 0.04152
O9 0.09856 -0.01519 0.12134
O10 0.11602 0.08597 -0.07758
O11 0.03203 -0.00894 0.01063
O12 0.11816 0.01973 -0.13158
O13 0.18834 0.06661 0.13324
O14 -0.11516 -0.06112 0.07393
O15 0.09499 -0.05996 0.04047
O16 0.17425 0.09285 -0.07667
O17 -0.08126 0.08824 -0.02916
O18 -0.28581 -0.05453 -0.17247
O19 0.05374 0.05174 -0.13068
O20 -0.18638 0.08928 0.06275
O21 -0.11488 -0.02574 0.08711
O22 -0.03024 0.00010 -0.01690
O23 0.05409 -0.04836 0.08554
O24 -0.10412 -0.05296 -0.08742
Si1 0.20873 -0.16942 -0.03867
Si2 0.00082 0.01915 -0.22834
Si3 0.15737 -0.32835 0.02022
Si4 -0.01241 -0.01626 -0.01852
Si5 0.07872 0.03008 0.20843
Cu1 -0.02482 0.00342 -0.03084
Cu2 0.01335 -0.03195 -0.00048
Cu3 -0.00157 -0.00048 0.01016
Cu4 -0.01194 -0.00746 -0.00833
Cu5 0.00938 -0.01476 0.00393
Cu6 0.01294 0.01641 0.00362
Cu7 -0.02404 -0.03309 -0.02126
Cu8 0.03165 0.00412 0.00268
Se1 -0.39670 -0.09618 0.02130
Se2 0.06174 -0.08170 -0.21972
Se3 0.26650 0.03683 -0.00211
Sr1 0.01620 0.01401 0.01267
Sr2 0.10041 -0.02658 -0.04612
Sr3 -0.00238 0.02382 -0.03186
Sr4 -0.04802 -0.00461 0.04519

strain yy +1%
stress 0.8135 2.4003 0.9914 0.2076 -0.0261 -0.1096
ε∞ 3.734203 3.951552 3.673131 -0.063406 -0.015941 0.045172
O1 0.06848 -0.04443 0.01445
O2 0.05537 0.26036 0.06180
O3 0.04729 0.02154 -0.04100
O4 -0.03500 -0.02399 -0.04779
O5 0.05634 -0.19830 0.11319
O6 -0.03679 0.13722 0.07297
O7 -0.10165 -0.09052 0.00982
O8 -0.06906 0.20948 0.04647
O9 -0.00606 -0.06446 -0.05750
O10 -0.04136 -0.13234 0.02185
O11 0.00968 -0.06386 -0.04495
O12 0.02715 0.08852 0.09182
O13 -0.04344 -0.03060 -0.00641
O14 0.04132 0.05161 -0.05058
O15 -0.14651 0.26228 -0.15918
O16 -0.08154 -0.01089 0.03221
O17 0.11227 -0.18598 0.10387
O18 0.01446 0.01488 -0.02160
O19 -0.09838 -0.03013 0.09540
O20 0.09610 0.12583 0.07543
O21 0.00542 0.09578 0.01725
O22 0.02877 -0.29528 0.09848
O23 0.00634 0.01653 -0.00161
O24 0.04494 0.07025 0.04392
Si1 0.04443 -0.09565 -0.15086
Si2 0.03101 -0.00344 -0.12853
Si3 -0.04175 -0.14297 -0.14756
Si4 -0.10463 0.03853 -0.04185
Si5 0.14234 -0.09907 0.10678
Cu1 -0.02075 0.00345 -0.02964
Cu2 0.01219 -0.02012 -0.00246
Cu3 -0.01962 0.01996 -0.00238
Cu4 -0.00003 -0.01491 -0.02202
Cu5 -0.00208 -0.00419 0.01357
Cu6 -0.00348 -0.00368 -0.00385
Cu7 0.02572 -0.04178 -0.03447
Cu8 0.02159 -0.02719 -0.01635
Se1 0.15406 -0.18905 0.00024
Se2 -0.12445 0.25344 0.06050
Se3 -0.12338 0.25235 -0.04160
Sr1 0.04615 -0.08145 -0.01036
Sr2 0.00770 0.00709 -0.01040
Sr3 -0.01479 -0.00905 -0.01027
Sr4 0.01561 -0.02578 0.00321

strain yy -1%
stress -0.8625 -2.5676 -1.0497 -0.2185 0.0276 0.1331
ε∞ 3.756727 3.947778 3.689274 -0.064636 -0.010564 0.038419
O1 -0.07017 0.03450 -0.01732
O2 -0.06014 -0.28678 -0.07739
O3 -0.04829 -0.01886 0.03806
O4 0.03188 0.01630 0.04594
O5 -0.05938 0.20339 -0.12061
O6 0.04335 -0.14437 -0.07733
O7 0.10970 0.09687 -0.00887
O8 0.07597 -0.23738 -0.05579
O9 0.00185 0.07217 0.05863
O10 0.04548 0.13138 -0.01875
O11 -0.01403 0.07264 0.04726
O12 -0.02998 -0.09374 -0.09875
O13 0.04457 0.03508 0.01016
O14 -0.04208 -0.04792 0.05884
O15 0.15891 -0.28119 0.16747
O16 0.08349 -0.00475 -0.03902
O17 -0.12572 0.20549 -0.11186
O18 -0.01504 -0.01941 0.01949
O19 0.10795 0.02062 -0.09917
O20 -0.10074 -0.13737 -0.08453
O21 -0.00542 -0.09838 -0.02011
O22 -0.03436 0.33663 -0.10481
O23 -0.00812 -0.01208 -0.00135
O24 -0.04726 -0.07533 -0.04457
Si1 -0.04999 0.10126 0.16588
Si2 -0.03379 0.00693 0.13950
Si3 0.04472 0.16277 0.16239
Si4 0.10922 -0.03218 0.04558
Si5 -0.15069 0.11329 -0.10792
Cu1 0.02153 -0.00309 0.03052
Cu2 -0.00808 0.02795 0.00203
Cu3 0.01930 -0.02229 0.00163
Cu4 0.00049 0.02000 0.02434
Cu5 0.00378 0.00447 -0.01215
Cu6 0.00316 0.00132 0.00406
Cu7 -0.02348 0.04537 0.04048
Cu8 -0.02386 0.03141 0.01859
Se1 -0.16857 0.21011 0.00137
Se2 0.14018 -0.27396 -0.06339
Se3 0.13363 -0.28429 0.04433
Sr1 -0.04814 0.09314 0.01299
Sr2 -0.01141 -0.00968 0.01311
Sr3 0.01729 0.01406 0.01112
Sr4 -0.01772 0.02589 -0.00003

strain zz +1%
stress 0.8896 0.9940 2.3712 0.1196 0.1878 0.0600
ε∞ 3.738645 3.937605 3.679827 -0.061044 -0.013051 0.043289
O1 0.00306 0.00164 0.01762
O2 0.07574 -0.05534 -0.17980
O3 0.03755 0.02548 -0.14527
O4 -0.12098 -0.06307 -0.10952
O5 -0.06968 -0.07146 -0.23147
O6 -0.02413 0.05322 0.08615
O7 -0.01820 -0.03653 -0.03403
O8 -0.05461 0.02310 -0.03177
O9 -0.11490 0.09374 -0.25872
O10 -0.07374 -0.13747 0.16746
O11 0.00910 0.00277 -0.32089
O12 0.01389 0.02767 0.15490
O13 -0.12158 -0.00180 -0.00865
O14 0.04167 0.08945 0.02058
O15 -0.05089 -0.01653 -0.07920
O16 -0.05230 -0.05077 -0.06803
O17 0.04268 -0.01846 0.04700
O18 0.14208 -0.02193 -0.03060
O19 0.00811 -0.06168 0.17428
O20 0.04423 0.07359 0.08771
O21 0.10339 0.06008 -0.15157
O22 0.01250 0.01484 0.08029
O23 -0.15070 0.10431 -0.38252
O24 0.10972 0.07444 0.22508
Si1 0.20944 -0.09260 0.19545
Si2 0.00562 0.08848 -0.02879
Si3 0.15189 -0.12452 0.21246
Si4 0.14853 -0.02240 0.04572
Si5 -0.09727 0.07931 0.09484
Cu1 -0.00082 0.00113 0.03035
Cu2 -0.00940 -0.00496 0.01097
Cu3 0.00178 -0.00668 -0.01657
Cu4 -0.02224 0.03046 -0.00088
Cu5 -0.00421 0.02320 0.01580
Cu6 -0.01676 -0.01341 0.00527
Cu7 0.01710 0.02631 -0.00501
Cu8 -0.00934 0.00059 0.00331
Se1 0.06878 -0.09494 0.30922
Se2 -0.00045 0.04255 0.29789
Se3 -0.26162 -0.02498 -0.11435
Sr1 0.01706 0.01222 -0.05730
Sr2 0.00526 -0.03053 -0.03212
Sr3 -0.00175 0.01853 -0.00757
Sr4 0.00640 -0.01708 0.01229

strain zz -1%
stress -0.9475 -1.0470 -2.5277 -0.1276 -0.2004 -0.0647
ε∞ 3.752450 3.961331 3.682947 -0.067286 -0.013418 0.040205
O1 -0.00351 -0.00316 -0.01789
O2 -0.08434 0.06301 0.19207
O3 -0.03595 -0.02468 0.14538
O4 0.12476 0.06576 0.10813
O5 0.08115 0.06857 0.26300
O6 0.02589 -0.05322 -0.08614
O7 0.02356 0.04022 0.03771
O8 0.05574 -0.02320 0.03000
O9 0.12737 -0.10417 0.26379
O10 0.08108 0.14214 -0.17405
O11 -0.01072 -0.01123 0.36651
O12 -0.01490 -0.02714 -0.15352
O13 0.13068 0.00387 0.00166
O14 -0.04541 -0.09714 -0.02907
O15 0.05342 0.02102 0.07426
O16 0.05092 0.05566 0.08237
O17 -0.04401 0.02049 -0.04285
O18 -0.15153 0.02401 0.04088
O19 -0.00899 0.06814 -0.17463
O20 -0.04348 -0.07721 -0.09198
O21 -0.11596 -0.05918 0.16657
O22 -0.01276 -0.01777 -0.08146
O23 0.16632 -0.11384 0.41145
O24 -0.12159 -0.08136 -0.24295
Si1 -0.22872 0.09616 -0.22097
Si2 -0.00641 -0.09274 0.02902
Si3 -0.16579 0.12960 -0.24497
Si4 -0.16709 0.02925 -0.05269
Si5 0.11128 -0.09079 -0.10060
Cu1 0.00045 -0.00025 -0.03152
Cu2 0.01159 0.00450 -0.01115
Cu3 -0.00223 0.00809 0.01930
Cu4 0.02214 -0.03213 -0.00131
Cu5 0.00538 -0.02495 -0.01258
Cu6 0.01660 0.01323 -0.01002
Cu7 -0.01576 -0.02823 0.00620
Cu8 0.00864 -0.00154 -0.00411
Se1 -0.07467 0.10019 -0.35269
Se2 0.00303 -0.04573 -0.31232
Se3 0.28638 0.03514 0.12096
Sr1 -0.01718 -0.01156 0.05971
Sr2 -0.00772 0.03383 0.03541
Sr3 -0.00137 -0.01871 0.00980
Sr4 -0.00626 0.01706 -0.01470

strain yz +2%
stress -0.0073 0.3779 0.1991 1.8244 0.1169 -0.0445
ε∞ 3.748702 3.950878 3.683575 -0.055596 -0.010691 0.037595
O1 -0.05436 0.03294 -0.04566
O2 0.06399 0.08631 -0.05488
O3 -0.10886 -0.11065 0.11611
O4 -0.17192 -0.10687 -0.15834
O5 -0.08386 0.20112 -0.19272
O6 -0.07937 0.18081 0.15171
O7 0.06680 0.01619 -0.08368
O8 -0.07336 0.06094 0.09463
O9 0.13867 -0.17229 0.22506
O10 0.17871 0.08053 -0.30024
O11 -0.05459 -0.06694 0.07942
O12 0.24411 0.32660 0.03976
O13 -0.09832 -0.04706 -0.01874
O14 -0.09747 -0.14390 0.18150
O15 0.05247 -0.33348 0.00523
O16 0.13273 0.17382 -0.20545
O17 -0.01803 0.16274 -0.04804
O18 0.07144 0.01742 -0.04039
O19 0.13767 0.19523 -0.19273
O20 0.09091 0.15575 0.13291
O21 -0.07112 0.02316 0.10580
O22 0.02305 0.19789 -0.00023
O23 0.09534 -0.07913 0.24100
O24 0.10059 0.09335 0.18048
Si1 -0.25136 -0.31590 -0.23805
Si2 0.46479 -0.29045 0.18724
Si3 -0.12083 -0.30734 -0.26892
Si4 -0.45418 -0.08604 0.01320
Si5 -0.32593 0.22792 0.18956
Cu1 -0.00429 -0.03155 0.01396
Cu2 0.00024 0.02637 -0.00221
Cu3 0.00285 0.01310 -0.00674
Cu4 0.02635 -0.07876 0.05976
Cu5 -0.02004 -0.00191 0.07948
Cu6 -0.00536 -0.01084 -0.08856
Cu7 0.01052 -0.02877 0.02815
Cu8 0.00768 -0.02414 0.00085
Se1 0.00631 -0.04839 -0.18331
Se2 0.24951 0.16890 0.09454
Se3 -0.02224 -0.12036 -0.07688
Sr1 0.02066 -0.01745 0.02900
Sr2 -0.01952 -0.04354 -0.06379
Sr3 -0.00893 0.01455 0.03311
Sr4 -0.04145 0.01015 -0.01289

strain yz -2%
stress -0.0460 -0.4747 -0.2952 -1.8402 -0.1225 0.0407
ε∞ 3.742769 3.950143 3.680311 -0.072145 -0.015876 0.045858
O1 0.05462 -0.03732 0.04349
O2 -0.07538 -0.10563 0.05985
O3 0.10135 0.10951 -0.11780
O4 0.17774 0.11260 0.16134
O5 0.07615 -0.17413 0.17364
O6 0.08960 -0.19723 -0.16589
O7 -0.06354 -0.01453 0.08577
O8 0.08138 -0.06526 -0.09594
O9 -0.13166 0.16926 -0.21862
O10 -0.16989 -0.06902 0.29137
O11 0.05017 0.06826 -0.06282
O12 -0.24976 -0.34092 -0.05276
O13 0.10637 0.05280 0.02288
O14 0.08609 0.13509 -0.16871
O15 -0.04160 0.33176 0.00871
O16 -0.12618 -0.16519 0.19640
O17 0.01117 -0.16287 0.03719
O18 -0.07579 -0.01934 0.04103
O19 -0.12430 -0.17827 0.18403
O20 -0.09618 -0.17805 -0.15278
O21 0.07036 -0.03556 -0.10602
O22 -0.02598 -0.19706 -0.01402
O23 -0.09272 0.07663 -0.23716
O24 -0.11135 -0.09918 -0.18693
Si1 0.23643 0.33675 0.26006
Si2 -0.46360 0.28497 -0.15738
Si3 0.11573 0.33160 0.28232
Si4 0.45224 0.08676 0.00118
Si5 0.32918 -0.23711 -0.20684
Cu1 0.00377 0.03029 -0.01299
Cu2 0.00077 -0.02714 0.00164
Cu3 -0.00267 -0.01487 0.00780
Cu4 -0.02695 0.07626 -0.05880
Cu5 0.02272 0.00474 -0.08307
Cu6 0.00423 0.00957 0.09360
Cu7 -0.00837 0.02912 -0.02239
Cu8 -0.00962 0.02395 -0.00205
Se1 -0.01223 0.04723 0.17435
Se2 -0.24655 -0.16860 -0.10916
Se3 0.03741 0.12457 0.08724
Sr1 -0.02201 0.01841 -0.02541
Sr2 0.02110 0.05105 0.07295
Sr3 0.00831 -0.01832 -0.04474
Sr4 0.03946 -0.00554 0.01546

strain xz +2%
stress 0.0197 -0.0782 0.3345 0.1266 1.7922 -0.0586
ε∞ 3.748126 3.942498 3.688235 -0.063341 -0.002851 0.042878
O1 0.05015 -0.02787 0.05809
O2 -0.11252 0.08867 0.19718
O3 -0.45658 -0.11857 0.11622
O4 -0.31384 -0.15672 -0.28052
O5 -0.04751 -0.06904 -0.14938
O6 0.06780 -0.08399 -0.02786
O7 0.06673 0.06137 -0.07578
O8 -0.07947 -0.10701 -0.09797
O9 -0.29765 0.15037 -0.31024
O10 0.22704 0.17396 -0.23639
O11 -0.05144 -0.04165 0.05427
O12 0.33542 0.23216 -0.02873
O13 -0.26067 -0.07157 -0.23463
O14 -0.16192 -0.10590 0.12317
O15 -0.11226 0.06955 -0.12580
O16 0.17766 0.12832 -0.17398
O17 0.07493 -0.04723 0.06953
O18 0.34889 0.07027 0.32953
O19 0.25018 0.12084 -0.03650
O20 -0.11239 0.10238 0.14075
O21 -0.22272 -0.08691 0.27884
O22 0.00132 0.02815 0.02999
O23 -0.18067 0.07735 -0.36096
O24 0.16241 0.10789 0.24724
Si1 0.05667 -0.18095 0.38113
Si2 0.36899 0.42334 0.06080
Si3 -0.03413 -0.13591 0.33928
Si4 0.05505 -0.46059 0.35200
Si5 -0.28709 -0.34515 -0.17196
Cu1 0.02515 0.00814 0.03722
Cu2 0.00518 -0.04466 -0.00130
Cu3 0.01085 -0.02137 -0.03622
Cu4 -0.00481 0.04611 -0.02123
Cu5 -0.00552 0.00153 0.01773
Cu6 0.01611 -0.00406 -0.00601
Cu7 0.02854 0.06176 0.04361
Cu8 -0.01645 0.02182 -0.00940
Se1 -0.04628 -0.01137 0.10281
Se2 0.41809 0.23677 -0.04678
Se3 0.06201 -0.01971 -0.62551
Sr1 -0.01557 0.01062 0.04003
Sr2 0.06500 -0.03336 0.01019
Sr3 -0.00130 0.01650 0.01953
Sr4 -0.05337 -0.06425 0.00800

strain xz -2%
stress -0.1198 0.0293 -0.4423 -0.1130 -1.8133 0.0386
ε∞ 3.744872 3.956902 3.676108 -0.064951 -0.024042 0.040930
O1 -0.04950 0.02778 -0.06196
O2 0.10790 -0.08282 -0.18545
O3 0.45039 0.11480 -0.08719
O4 0.33875 0.17452 0.30228
O5 0.05170 0.06732 0.15998
O6 -0.06403 0.08448 0.02497
O7 -0.06299 -0.05743 0.07253
O8 0.07904 0.11141 0.10310
O9 0.31899 -0.16433 0.33744
O10 -0.21052 -0.16064 0.21753
O11 0.05038 0.03310 -0.04695
O12 -0.33261 -0.23162 0.01585
O13 0.28854 0.08631 0.26394
O14 0.14234 0.09290 -0.09941
O15 0.11418 -0.07284 0.12028
O16 -0.16535 -0.11619 0.15797
O17 -0.07818 0.05339 -0.07000
O18 -0.37939 -0.07607 -0.35170
O19 -0.25739 -0.11037 0.01688
O20 0.10750 -0.09729 -0.13561
O21 0.19098 0.08131 -0.24647
O22 0.00063 -0.02578 -0.02376
O23 0.19250 -0.08215 0.38845
O24 -0.17827 -0.12037 -0.27434
Si1 -0.07401 0.17361 -0.40273
Si2 -0.37909 -0.43169 -0.08972
Si3 0.01783 0.12876 -0.35461
Si4 -0.08404 0.46499 -0.35604
Si5 0.31258 0.33649 0.19666
Cu1 -0.02739 -0.00816 -0.04206
Cu2 -0.00527 0.04312 0.00136
Cu3 -0.01080 0.02373 0.03905
Cu4 0.00070 -0.04582 0.01952
Cu5 0.00820 -0.00332 -0.01697
Cu6 -0.01722 0.00428 0.00694
Cu7 -0.02959 -0.06986 -0.04791
Cu8 0.01863 -0.02428 0.00909
Se1 0.04229 0.00888 -0.10911
Se2 -0.42322 -0.23479 -0.00006
Se3 -0.01555 0.03499 0.62009
Sr1 0.02021 -0.01083 -0.03294
Sr2 -0.05972 0.03092 -0.01201
Sr3 0.00041 -0.01548 -0.02168
Sr4 0.04947 0.06505 -0.00519

strain xy +2%
stress 0.2175 -0.2813 0.0977 -0.0376 -0.0457 1.6642
ε∞ 3.749118 3.957287 3.683513 -0.067046 -0.012289 0.052629
O1 -0.43034 0.28741 -0.01010
O2 0.01459 0.16131 0.10298
O3 0.16651 0.12169 -0.11699
O4 -0.28108 -0.14927 -0.18949
O5 -0.04472 0.09328 -0.08340
O6 -0.14471 -0.01596 -0.06398
O7 -0.25610 -0.23544 0.06730
O8 0.07570 -0.13961 -0.09681
O9 0.09891 -0.01115 0.14702
O10 -0.17845 -0.09934 0.17417
O11 0.02301 0.06534 -0.01613
O12 -0.00500 0.01112 0.21448
O13 -0.13387 -0.06180 -0.08687
O14 0.13181 0.10671 -0.09449
O15 0.18688 -0.33399 0.08273
O16 -0.21073 -0.20929 0.10823
O17 -0.17115 0.24444 -0.05196
O18 0.12143 0.06840 0.08617
O19 -0.13139 -0.23978 0.12980
O20 -0.17177 0.31316 0.12952
O21 0.01957 0.04599 -0.06083
O22 -0.05603 0.05231 0.02253
O23 0.07334 -0.02620 0.03203
O24 0.08099 0.08490 0.09362
Si1 0.30374 0.05518 -0.19020
Si2 -0.00770 0.09992 0.42857
Si3 0.60252 -0.04723 -0.14890
Si4 0.04852 -0.29142 -0.47208
Si5 -0.03095 0.26148 -0.33570
Cu1 -0.00940 -0.01656 0.01575
Cu2 0.01431 -0.09320 -0.00923
Cu3 0.00168 -0.05445 -0.01463
Cu4 0.00076 -0.04998 0.04433
Cu5 0.01099 -0.00690 -0.02994
Cu6 -0.02779 -0.00720 0.00659
Cu7 0.02352 0.06567 0.04030
Cu8 0.00405 -0.00098 0.00087
Se1 0.14994 0.34502 -0.01014
Se2 0.15827 -0.29667 0.24787
Se3 -0.01697 -0.20880 -0.04751
Sr1 -0.00983 0.07693 -0.01846
Sr2 0.04091 0.04742 0.00941
Sr3 -0.04424 -0.04454 0.04169
Sr4 0.01025 0.03207 -0.07810

strain xy -2%
stress -0.3124 0.2030 -0.1519 0.0477 0.0515 -1.6700
ε∞ 3.743110 3.943355 3.679988 -0.060946 -0.014504 0.030743
O1 0.39275 -0.27079 0.00833
O2 -0.01613 -0.16153 -0.10132
O3 -0.17752 -0.12414 0.12065
O4 0.28956 0.15446 0.19603
O5 0.04509 -0.08785 0.07796
O6 0.13261 0.01916 0.06321
O7 0.29535 0.26168 -0.07154
O8 -0.07541 0.13421 0.09725
O9 -0.09672 0.01571 -0.14039
O10 0.19133 0.10868 -0.17817
O11 -0.02398 -0.06819 0.02227
O12 0.00601 -0.01641 -0.23601
O13 0.14249 0.07138 0.09768
O14 -0.14257 -0.10920 0.10995
O15 -0.17632 0.30708 -0.07767
O16 0.22410 0.22387 -0.12523
O17 0.15744 -0.21647 0.04488
O18 -0.12565 -0.07243 -0.09368
O19 0.14238 0.25693 -0.13972
O20 0.15325 -0.29606 -0.12146
O21 -0.02308 -0.04686 0.06253
O22 0.05683 -0.04928 -0.02290
O23 -0.07468 0.02832 -0.02947
O24 -0.08461 -0.08960 -0.09942
Si1 -0.29954 -0.07883 0.19726
Si2 0.00344 -0.09863 -0.43365
Si3 -0.58770 0.01064 0.15650
Si4 -0.02621 0.29030 0.47666
Si5 0.01171 -0.25671 0.34516
Cu1 0.01365 0.01798 -0.01309
Cu2 -0.01151 0.08462 0.00611
Cu3 -0.00174 0.05685 0.01407
Cu4 -0.00386 0.04703 -0.04429
Cu5 -0.01228 0.00574 0.03143
Cu6 0.03148 0.00723 -0.00708
Cu7 -0.02071 -0.07047 -0.04130
Cu8 -0.00585 -0.00253 0.00036
Se1 -0.18924 -0.35976 0.01089
Se2 -0.14205 0.27442 -0.25992
Se3 0.02219 0.21219 0.05052
Sr1 0.01228 -0.07509 0.01614
Sr2 -0.03772 -0.05292 -0.00730
Sr3 0.03978 0.04483 -0.04263
Sr4 -0.00860 -0.02954 0.08041
```

For the strain xx, ε∞ xx has the slope (3.743734 − 3.747437)/0.02 = -0.1852. The slope of the inverse is −ε∞⁻¹ (slope) ε∞⁻¹. Here and for the indices, ε∞ is the unstrained one of the permittivity's run, from a mesh of 4×4×3, whose xx, yy, zz, yz, xz and xy are 3.7441, 3.9478, 3.6798, -0.0641, -0.0132, 0.0418. With the light's pairs xx, yy, zz, yz, xz and xy as rows and the strains as columns, and averaged over the symmetry, p with the atoms held is:

```
 0.013   0.081   0.049  -0.011  -0.006  -0.010
 0.042  -0.012   0.076  -0.002   0.023  -0.021
 0.046   0.060   0.011  -0.007  -0.023  -0.006
 0.000  -0.004  -0.020  -0.028  -0.002   0.010
-0.008   0.020  -0.001  -0.009  -0.039  -0.005
 0.015  -0.023  -0.012   0.014  -0.004  -0.037
```

The strain's forces shift the atoms by the inverse of the force constants times those forces, and the Raman tensors turn the shifts into a further change of ε∞, 4π/V times their product. That adds:

```
 0.198   0.160   0.143   0.009  -0.019   0.058
 0.125   0.216   0.171  -0.036  -0.014   0.029
 0.137   0.142   0.214  -0.020   0.010   0.024
-0.025   0.008  -0.007   0.054  -0.007  -0.007
-0.008  -0.007   0.009  -0.011   0.035   0.006
-0.005  -0.035  -0.014   0.005   0.004   0.026
```

So the whole tensor is:

```
 0.211   0.241   0.193  -0.001  -0.025   0.049
 0.168   0.204   0.247  -0.039   0.009   0.008
 0.183   0.202   0.225  -0.027  -0.013   0.018
-0.025   0.004  -0.027   0.026  -0.009   0.003
-0.016   0.012   0.008  -0.020  -0.004   0.001
 0.010  -0.058  -0.025   0.018   0.000  -0.010
```

The strain zz was repeated from a mesh of 6×5×3, which returned these values of ε∞ for its two senses:

```
3.738729 3.937419 3.679851 -0.060982 -0.013020 0.043272
3.752387 3.961077 3.682888 -0.067238 -0.013384 0.040154
```

Its largest entry is p₂₃ = 0.247. The tests of the frequencies move the ions' part by up to 0.0002, and the Raman tensors' error by up to 0.0074. That repeat moves its column by up to 0.0005. In quadrature, and rounded up, that is ±0.008. The cutoff and the size of the strains weren't tested.

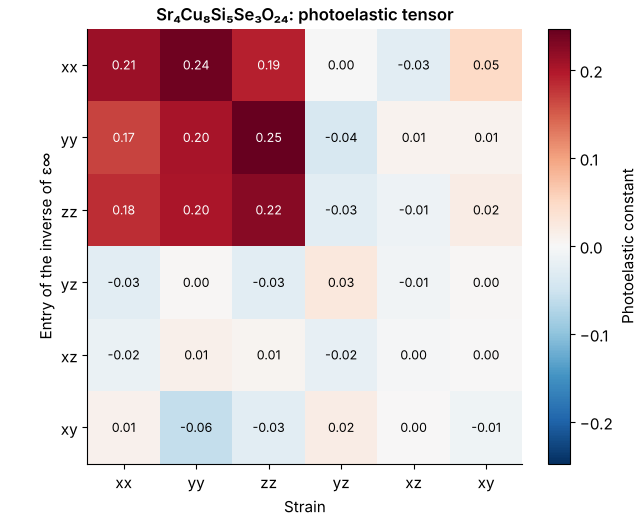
The photoelastic constants of polymorph S12 of Sr4Cu8Si5Se3O24, with the atoms free: the change of each entry of the inverse of ε∞ for each strain.

The same stresses and forces give the elastic constants in GPa, with the atoms free:

```
 76.0   37.5   41.7   10.2    0.3    6.5
 37.5  115.1   55.4   13.6    0.4   -1.0
 41.7   55.4   84.6   10.8    0.9    0.7
 10.2   13.6   10.8   30.2    3.2    0.5
  0.3    0.4    0.9    3.2   23.4    2.5
  6.5   -1.0    0.7    0.5    2.5   25.7
```

Their inverse gives the strains for a pressure of 1 GPa as -0.9339, -0.3712, -0.5676, 0.6914, -0.0787, 0.2303%. Through p, ε∞ then changes by 0.05367, 0.06227 and 0.05261 along x, y and z, and over 2n that is 0.01387, 0.01567 and 0.01371 in the index for each GPa.

Sound bends light in proportion to n⁶p²/ρv³. The density ρ is 4517 kg/m³, and the speed v of a compression along each axis, taken as √(C/ρ) with that axis's own constant, is 4101, 5047 and 4328 m/s. With the light's polarisation as rows and the sound's direction as columns, the figures in 10⁻¹⁵ s³/kg are:

```
 7.50   5.23   5.33
 5.54   4.41  10.27
 5.34   3.49   6.86
```

That leaves out the coupling to shear waves along an axis of low symmetry.

The error bars are numerical, and rounded up. They leave out the functional's own error, which is usually the larger, and all effects of temperature.

These are this log's own runs. The modes and the unstrained crystal's tensors are from those of the earlier logs, whose wall times name their builds.

```
Our DFT code, r²SCAN+rVV10, the stress and forces of a strained cell: 44 atoms (P1 at rest), 5×5×3 k-points, 500 eV, 36 s (median of 12 runs) on one NVIDIA H100 GPU
Our DFT code, r²SCAN, ε∞ of a strained cell: 44 atoms (P1 at rest), 4×4×3 k-points, 500 eV, 4.9 min (median of 12 runs) on one NVIDIA H100 GPU; the unmoved cell's ε∞ took 8 s, but in a newer build
Our DFT code, r²SCAN, ε∞ of a strained cell, from a finer mesh: 44 atoms (P1 at rest), 6×5×3 k-points, 500 eV, 10.1 min (median of 2 runs) on one NVIDIA H100 GPU
```
